# The statistical mechanics of Rb3Sb5Br28

The nominal charges in Rb3Sb5Br28 are Rb +1, Sb +5 and Br -1. This works out the orderings within each of its polymorphs, which polymorph is lowest at each temperature, and whether it would split into other compounds. These energies come from a learned interatomic potential, not from DFT, and are for static structures at zero pressure. Heights are in meV per atom above the lowest state that the search found. A structure is given by its space group, its conventional cell in Å and degrees, and one atom of each site, with its Wyckoff position and fractional coordinates. Wave vectors and meshes refer to the primitive cell that was calculated, which isn't always the one printed. An atom's neighbours are those within 1.2 times the distance of its nearest, with each distance scaled by the two atoms' covalent radii, and any within the sum of those radii.

## Exchanges

The energy in eV to exchange two atoms and relax, from the cheapest to the dearest exchange tried:
In S1, in a cell of 36 atoms: Rb with Sb, 0.95 to 2.72.
In S2, in a cell of 36 atoms: Rb with Sb, 0.88 to 3.12.
In S3, in a cell of 36 atoms: Rb with Sb, 1.16 to 3.08.
In S4, in a cell of 36 atoms: Rb with Sb, 1.03 to 3.54.
In S5, in a cell of 36 atoms: Rb with Sb, 0.70 to 2.55.
In S6, in a cell of 36 atoms: Rb with Sb, 1.84 to 3.20.
In S7, in a cell of 36 atoms: Rb with Sb, 0.71 to 2.54.
In S8, in a cell of 36 atoms: Rb with Sb, 0.90 to 3.32.
In S9, in a cell of 36 atoms: Rb with Sb, 0.49 to 2.73.
In S10, in a cell of 36 atoms: Rb with Sb, 0.85 to 3.57.
In S11, in a cell of 36 atoms: Rb with Sb, 0.91 to 2.95.
In S12, in a cell of 36 atoms: Rb with Sb, 0.88 to 3.27.

## Competing phases

56 phases of these elements were relaxed in the same potential. They are known or predicted structures, some with an element swapped. The lowest mixture of them with the composition Rb3Sb5Br28, by shares of the atoms, with formation energies in eV per atom:
0.6667 of RbSbBr6 (C2/c), -0.8850
0.1111 of Br2 (Cmce), 0.0000
0.2222 of SbBr3 (P21/c), -0.6549
The mixture's formation energy is -0.7355 and that of the lowest state of Rb3Sb5Br28 is -0.7144 eV per atom, so the crystal lies 21.1 meV/atom above the mixture at 0 K, without zero-point energy. At 0 K in this potential, Rb3Sb5Br28 is unstable against decomposition into RbSbBr6, Br2 and SbBr3. A competing phase that the list lacks would raise that height.

Other phases, with the space group that each started in, its formation energy in eV per atom and its height in meV per atom above that mixture's plane:
SbBr3 (Pnma) -0.651, +4
SbBr3 (Pnma) -0.644, +11
RbSbBr6 (C2/c) -0.871, +14
SbBr3 (R-3) -0.626, +28
RbSb2Br7 (P-1) -0.935, +35
SbBr11 (P-1) -0.182, +36
SbBr5 (Cm) -0.396, +41
SbBr5 (P63/mmc) -0.390, +47
Rb2SbBr6 (I41/a) -1.229, +53
Rb2SbBr6 (I41/amd) -1.229, +54
Br2 (Fddd) 0.056, +56
Rb2SbBr6 (Fm-3m) -1.225, +57
SbBr7 (Pnma) -0.266, +62
Rb3Sb2Br9 (P21/c) -1.268, +62
RbSbBr4 (C2/c) -1.103, +77
Rb3Sb2Br9 (P-3m1) -1.251, +78
RbBr3 (Pnma) -1.035, +80
RbBr7 (Cmcm) -0.476, +81
RbBr4 (P1) -0.793, +99
Rb2SbBr5 (I4mm) -1.337, +106
Rb3SbBr6 (Pnma) -1.489, +111
Rb3SbBr6 (R-3) -1.450, +150
Sb2Br9 (P-3m1) -0.324, +152
RbBr (Fm-3m) -2.004, +226
Br2 (Immm) 0.234, +234
RbBr2 (I4/mmm) -1.244, +242
RbBr (Pm-3m) -1.986, +244
Rb6Br5 (C2/m) -1.783, +650
Br2 (Pm-3m) 0.758, +758
Rb4Br3 (R-3m) -1.692, +857
SbBr (C2/m) -0.381, +929
Rb4SbBr (C2/c) -0.910, +2500
Sb (R-3m) 0.000, +2620
Sb (Pm-3m) 0.044, +2663
Sb (Pmma) 0.044, +2663
RbSb2 (C2/m) -0.345, +2888
Rb2Sb3 (Fmmm) -0.378, +2978
Rb3Sb4 (Immm) -0.371, +3037
RbSb (P21/c) -0.498, +3042
RbSb (P212121) -0.495, +3045
Rb5Sb4 (Cm) -0.493, +3149
Rb5Sb4 (C2/m) -0.493, +3149
Rb2Sb (Pnma) -0.470, +3377
Rb2Sb (P-62c) -0.415, +3432
Rb5Sb2 (Ibam) -0.406, +3528
Rb27Sb10 (C2/m) -0.429, +3534
Rb3Sb (P63/mmc) -0.441, +3559
Rb3Sb (Fm-3m) -0.433, +3568
Rb (Fm-3m) 0.000, +4460
Rb (I4/mmm) 0.000, +4460
Rb (Im-3m) 0.001, +4461
Rb (P-1) 0.001, +4461

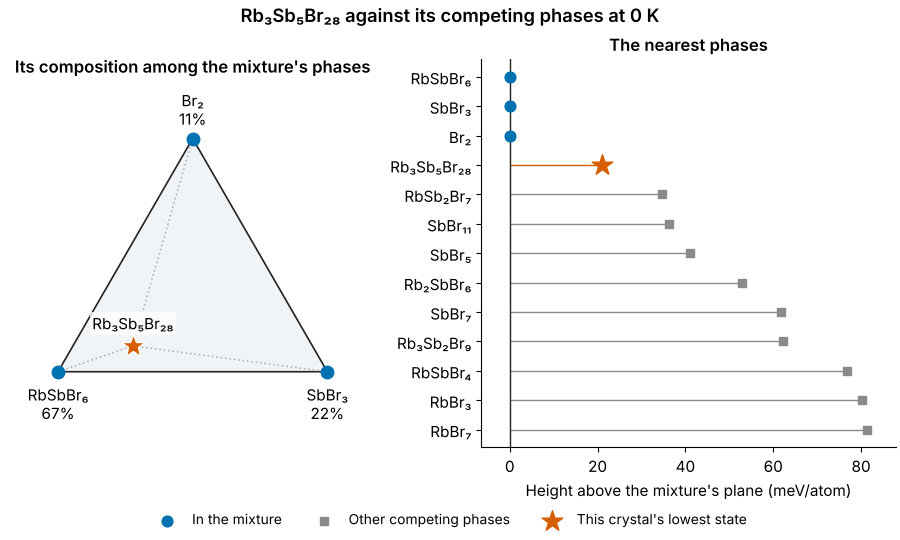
At 0 K the lowest state of Rb3Sb5Br28 lies 21.1 meV/atom above the lowest mixture of the competing phases that were tried, which by shares of the atoms is 67% RbSbBr6, 22% SbBr3 and 11% Br2. On the right, the lowest form of each nearby phase is set against a plane through the mixture's energies.

## The polymorphs against temperature

A polymorph is one ordered structure, or one framework with all its orderings, and states of nearly the same structure count as one. Its free energy is its static energy, with the free energy of its own orderings if it has any, plus harmonic vibrations, which for a framework are interpolated between those of up to three orderings. The symmetry copies of a framework's lowest ordering don't count as entropy in it. Polymorphs don't mix: at each temperature the crystal takes the one of lowest free energy. The harmonic estimate flatters floppy frameworks, above all when hot, and knows nothing of melting. Orderings are worked out for only a few frameworks at most, so any other polymorph has no entropy of mixing, and its free energy is an upper bound.

The polymorphs in order of free energy at 300 K, with the space group (at a tolerance of its own, so it can differ from the other tables') and the volume in Å³/atom of the lowest state, and the energy in meV per atom above the products: static, and then the free energy at 100, 300, 600 and 900 K:
S1, P1, 34.26: +21.1; +18.8, +16.3, +91.4, +214.8
S5, P1, 34.87: +22.3; +19.6, +16.4, +90.5, +212.9
S8, P1, 34.19: +23.1; +20.2, +16.7, +90.1, +212.0
S2, P1, 34.47: +21.7; +19.5, +17.1, +92.4, +216.1
S3, P1, 33.84: +21.8; +19.7, +17.5, +93.2, +217.2
S7, P1, 34.50: +22.9; +20.6, +18.0, +92.8, +216.1
S22, P1, 34.10: +24.3; +21.5, +18.1, +91.6, +213.7
S4, P1, 34.20: +21.8; +19.9, +18.1, +94.2, +218.7
S10, P1, 34.66: +23.3; +21.0, +18.3, +93.1, +216.4
S11, P1, 34.14: +23.7; +21.2, +18.4, +92.9, +215.9
S14, P1, 34.80: +24.0; +21.4, +18.4, +92.7, +215.4
S18, P1, 35.16: +24.1; +21.6, +18.5, +92.7, +215.4
S17, P1, 34.51: +24.1; +21.6, +18.7, +93.1, +215.9
S21, P1, 34.58: +24.2; +21.7, +18.7, +93.1, +215.8
S9, P1, 34.52: +23.1; +21.1, +19.1, +95.0, +219.3
S39, P1, 35.28: +24.7; +22.3, +19.2, +93.3, +215.7 (its lowest state is S31)
S6, P1, 34.10: +22.5; +20.8, +19.4, +96.2, +221.4
S77, P1, 35.16: +27.8; +24.9, +21.1, +94.3, +215.8
S161, P1, 35.55: +34.3; +32.4, +30.4, +106.4, +230.8
S748, P1, 34.96: +44.5; +40.4, +35.1, +105.8, +224.8 (vibrations borrowed from the most alike state)
S1136, P1, 35.17: +47.9; +43.1, +36.8, +105.7, +223.1 (soft modes, so its free energy is rough)
S634, P1, 35.53: +43.4; +40.4, +37.0, +110.7, +232.7

Would Rb3Sb5Br28 split into other compounds? At each temperature in K, its lowest polymorph, that polymorph's free energy in meV per atom above the products', so that it splits where this is positive, and the reaction:
0 (static): S1, +21.1; Rb3Sb5Br28 → 3 RbSbBr6 + 4 Br (as solid Br2) + 2 SbBr3
100: S1, +18.8; Rb3Sb5Br28 → 3 RbSbBr6 + 4 Br (as solid Br2) + 2 SbBr3
200: S1, +16.5; Rb3Sb5Br28 → 3 RbSbBr6 + 4 Br (as solid Br2) + 2 SbBr3
300: S1, +16.3; Rb3Sb5Br28 → 3 RbSbBr6 + 2 SbBr3 + 2 Br2 (gas)
450: S8, +37.5; Rb3Sb5Br28 → Rb3Sb2Br9 + 3 SbBr3 + 5 Br2 (gas)
600: S8, +90.1; Rb3Sb5Br28 → Rb3Sb2Br9 + 5 Br2 (gas) + 3 SbBr3 (gas)
750: S8, +149.1; Rb3Sb5Br28 → 3 RbBr + 5 Br2 (gas) + 5 SbBr3 (gas)
900: S8, +212.0; Rb3Sb5Br28 → 3 RbBr + 5 Br2 (gas) + 5 SbBr3 (gas)

In this potential, at 100 and 200 K Rb3Sb5Br28 is unstable, and would split into Br2, RbSbBr6 and SbBr3; at 300 K it is unstable, and would split into RbSbBr6, SbBr3 and Br2 gas; at 450 K it is unstable, and would split into Rb3Sb2Br9, SbBr3 and Br2 gas; at 600 K it is unstable, and would split into Rb3Sb2Br9, Br2 gas and SbBr3 gas; at 750 and 900 K it is unstable, and would split into RbBr, Br2 gas and SbBr3 gas. The products are the lowest mixture of the competing phases at each temperature, as ordered harmonic solids or ideal gases at 1 bar. There are no liquids, so a temperature at which a gas appears is rough. They form no solid solutions, which flatters a hot crystal. Nothing here says how fast it would split. Among the products at 0 K, RbSbBr6 and SbBr3 came from a known structure with an element swapped.

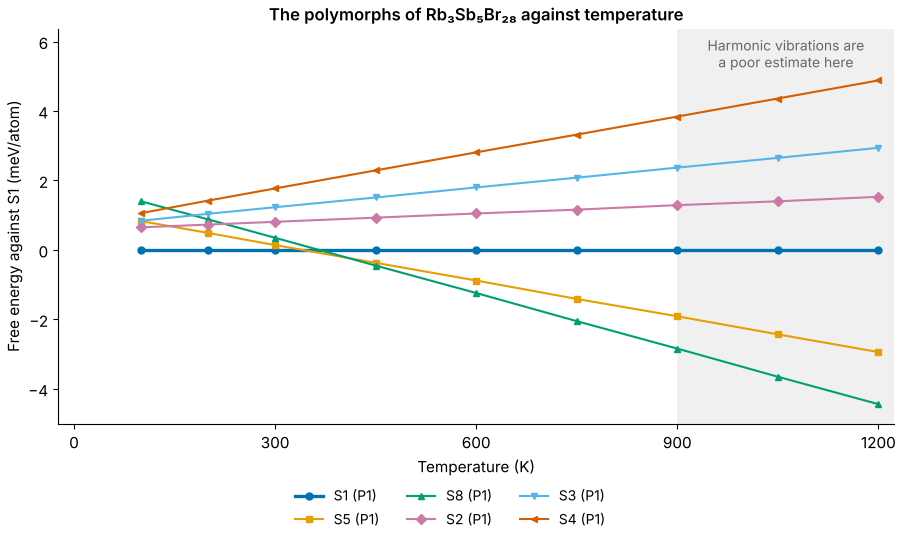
The free energies of the 6 polymorphs that come nearest to the lowest at some temperature up to 900 K, each with harmonic vibrations and any orderings of its own. The lowest is S1 from 100 to 300 K and S8 from 450 to 900 K. The next is S5 at 300 K, 0.1 meV/atom higher, and S5 at 900 K, 0.9 meV/atom higher.

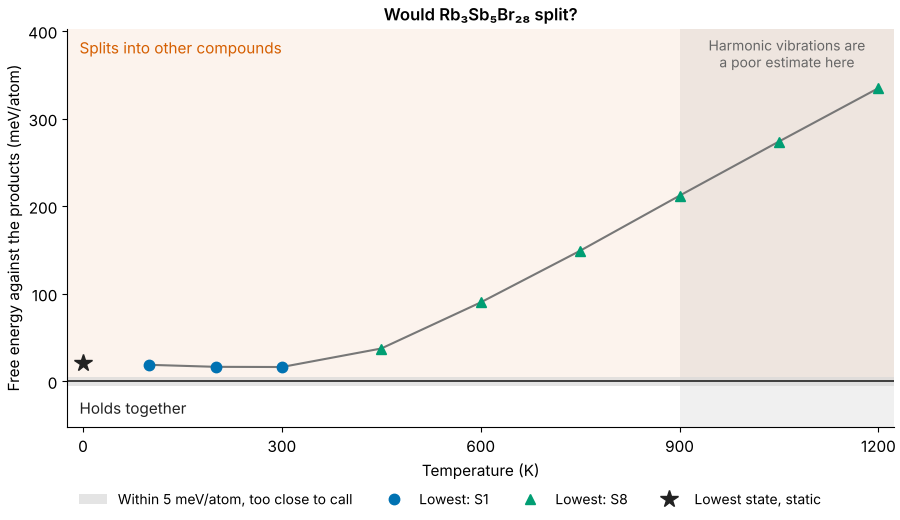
The free energy of the lowest polymorph against the lowest products at each temperature, in the learned potential with harmonic vibrations on both sides. It lies at +16.3 meV/atom at 300 K and +212.0 at 900 K. The products are RbSbBr6, SbBr3 and Br2 gas at 300 K, and RbBr, Br2 gas and SbBr3 gas at 900 K. They form no solid solutions, and nothing is allowed to melt.
